# The electronic properties of each polymorph of K2Ca2Ge3F18

The nominal charges in K2Ca2Ge3F18 are K +1, Ca +2, Ge +4 and F -1. A search with a learned interatomic potential found its low states, of which a few were chosen to stand for the rest. The states were relaxed in DFT (VASP 6.6.1, r²SCAN+rVV10, PAW, a cutoff of 600 eV, no spin-orbit coupling and no U), keeping their symmetry. They were picked by the potential's energies, as the lowest states of the close polymorphs and of some unlike ones, with samples of the orderings, so some low states are left out. The relaxations used a coarser k-mesh than the final energies and bands. A structure is given by its space group, its conventional cell in Å and degrees, and one atom of each site, with its Wyckoff position and fractional coordinates. Wave vectors and meshes refer to the primitive cell that was calculated, which isn't always the one printed. An atom's neighbours are those within 1.2 times the distance of its nearest, with each distance scaled by the two atoms' covalent radii, and any within the sum of those radii.

The states, with their space group (at a looser tolerance than in the listed structures), their energy in meV per atom above the lowest in DFT and in the learned potential, their volume in Å³/atom, and their r²SCAN+rVV10 gap in eV:
F1-1 (one ordering of polymorph F3-1), P21/c: 0.0, 0.0, 13.86, 7.06 (12.80 in the hybrid)
F3-1 (an ordered state), P21/c: 0.0, 0.0, 13.87, 7.07 (12.80 in the hybrid)
S17 (an ordered state), P21/c: +10.2, +12.7, 13.52, 7.03 (12.73 in the hybrid)
F2-1 (one ordering of polymorph F2), P21/c: +11.4, +10.1, 13.98, 7.01 (12.72 in the hybrid)
S55 (an ordered state), P1: +16.4, +15.4, 13.81, 6.99 (12.70 in the hybrid)
S49 (an ordered state), C2: +16.6, +15.1, 13.91, 6.95 (12.64 in the hybrid)
S14 (an ordered state), Cc: +16.8, +12.4, 13.98, 6.92 (12.62 in the hybrid)
S69 (an ordered state), P1: +19.5, +16.1, 14.12, 6.96 (12.64 in the hybrid)
S60 (an ordered state), P1: +20.7, +15.7, 14.28, 7.05 (12.74 in the hybrid)
S137 (an ordered state), P1: +21.6, +18.4, 14.17, 6.81 (12.50 in the hybrid)
S91 (an ordered state), P1: +21.6, +16.8, 14.35, 6.95 (12.62 in the hybrid)
S147 (an ordered state), P1: +23.2, +18.8, 14.28, 6.94 (12.62 in the hybrid)
F1-SQS (a special quasirandom structure of polymorph F3-1), P1: +25.1, +23.0, 14.28, 6.29 (11.95 in the hybrid)
S806 (an ordered state), P1: +37.6, +36.6, 15.36, 7.05 (12.59 in the hybrid)
The hybrid's share of exact exchange is 1/ε∞. For S14, S17, S806, F3-1, S55, S91, S147, S137, S60, S49, S69 and F2-1 it was taken from another low structure's ε∞. Any other ordering takes its framework's.

The polymorphs in DFT, with the static energy of the lowest state calculated for each, in meV per atom above the lowest of all and then against the competing mixture:
F3-1: 0.0, -2.5
S17: +10.2, +7.7
F2: +11.4, +8.9
S55: +16.4, +13.9
S49: +16.6, +14.1
S14: +16.8, +14.3
S69: +19.5, +17.0
S60: +20.7, +18.2
S137: +21.6, +19.1
S91: +21.6, +19.1
S147: +23.2, +20.7
S806: +37.6, +35.1
Of the potential's leading polymorphs, S19, S23 and S16 have no DFT result.
In static DFT K2Ca2Ge3F18 lies 2.5 meV/atom below K2GeF6 and CaGeF6, which are DFT's lowest mixture of the solids that the potential put in a mixture at any temperature. With the potential's free energies shifted by DFT, the lowest polymorph with DFT and its free energy above the products in meV per atom are F3-1 at -1.9 at 100 K, F3-1 at -1.1 at 300 K, F3-1 at -0.5 at 450 K, F3-1 at +0.1 at 600 K and F3-1 at +3.2 at 900 K. On that basis, at 100, 300, 450 and 600 K K2Ca2Ge3F18 is within 5 meV/atom of CaGeF6 and K2GeF6, which is taken as too close to call; at 900 K it is within 5 meV/atom of CaF2, K2GeF6 and GeF4 gas, which is taken as too close to call.

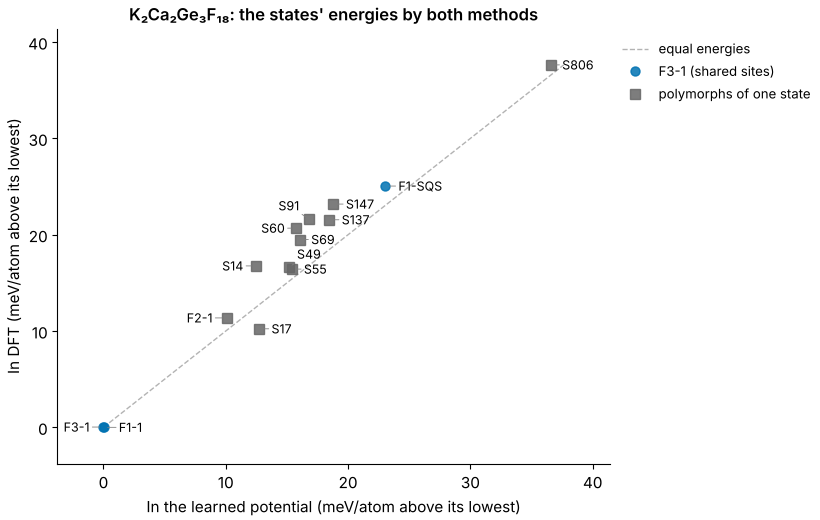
The static energies of the 14 states relaxed in r²SCAN+rVV10 against the learned potential's, by polymorph. Both put F1-1 lowest. After a common shift the two differ by 2.1 meV/atom, as a root mean square.

## Each polymorph's properties

The polymorphs' properties are for static structures, with no thermal expansion and no shift of the gap by vibrations.

Polymorph F3-1, from its one ordering with a weight in DFT, F3-1:
volume: 13.87 Å³/atom
r²SCAN+rVV10 gap: 7.066 eV
r²SCAN+rVV10 direct gap: 7.066 eV
gap in the hybrid: 12.803 eV
mean inverse hole mass: 0.11 per electron mass
mean inverse electron mass: 1.51 per electron mass

Polymorph S17, which is taken as one ordered structure:
volume: 13.52 Å³/atom
r²SCAN+rVV10 gap: 7.031 eV
r²SCAN+rVV10 direct gap: 7.031 eV
gap in the hybrid: 12.727 eV
mean inverse hole mass: 0.18 per electron mass
mean inverse electron mass: 1.53 per electron mass

Polymorph F2, from its one ordering with a weight in DFT, F2-1:
volume: 13.98 Å³/atom
r²SCAN+rVV10 gap: 7.008 eV
r²SCAN+rVV10 direct gap: 7.008 eV
gap in the hybrid: 12.721 eV
mean inverse hole mass: 0.13 per electron mass
mean inverse electron mass: 1.51 per electron mass

Polymorph S55, which is taken as one ordered structure:
volume: 13.81 Å³/atom
r²SCAN+rVV10 gap: 6.993 eV
r²SCAN+rVV10 direct gap: 7.007 eV
gap in the hybrid: 12.698 eV
mean inverse hole mass: 0.06 per electron mass
mean inverse electron mass: 1.48 per electron mass

Polymorph S49, which is taken as one ordered structure:
volume: 13.91 Å³/atom
r²SCAN+rVV10 gap: 6.949 eV
r²SCAN+rVV10 direct gap: 6.962 eV
gap in the hybrid: 12.643 eV
mean inverse hole mass: 0.06 per electron mass
mean inverse electron mass: 1.47 per electron mass

Polymorph S14, which is taken as one ordered structure:
volume: 13.98 Å³/atom
r²SCAN+rVV10 gap: 6.922 eV
r²SCAN+rVV10 direct gap: 6.922 eV
gap in the hybrid: 12.620 eV
mean inverse hole mass: 0.07 per electron mass
mean inverse electron mass: 1.46 per electron mass

Polymorph S69, which is taken as one ordered structure:
volume: 14.12 Å³/atom
r²SCAN+rVV10 gap: 6.963 eV
r²SCAN+rVV10 direct gap: 6.963 eV
gap in the hybrid: 12.641 eV
mean inverse hole mass: 0.09 per electron mass
mean inverse electron mass: 1.49 per electron mass

Polymorph S60, which is taken as one ordered structure:
volume: 14.28 Å³/atom
r²SCAN+rVV10 gap: 7.051 eV
r²SCAN+rVV10 direct gap: 7.070 eV
gap in the hybrid: 12.742 eV
mean inverse hole mass: 0.06 per electron mass
mean inverse electron mass: 1.50 per electron mass

Polymorph S137, which is taken as one ordered structure:
volume: 14.17 Å³/atom
r²SCAN+rVV10 gap: 6.814 eV
r²SCAN+rVV10 direct gap: 6.816 eV
gap in the hybrid: 12.504 eV
mean inverse hole mass: 0.05 per electron mass
mean inverse electron mass: 1.49 per electron mass

Polymorph S91, which is taken as one ordered structure:
volume: 14.35 Å³/atom
r²SCAN+rVV10 gap: 6.946 eV
r²SCAN+rVV10 direct gap: 6.952 eV
gap in the hybrid: 12.621 eV
mean inverse hole mass: 0.01 per electron mass
mean inverse electron mass: 1.48 per electron mass

Polymorph S147, which is taken as one ordered structure:
volume: 14.28 Å³/atom
r²SCAN+rVV10 gap: 6.943 eV
r²SCAN+rVV10 direct gap: 6.946 eV
gap in the hybrid: 12.625 eV
mean inverse hole mass: 0.01 per electron mass
mean inverse electron mass: 1.50 per electron mass

Polymorph S806, which is taken as one ordered structure:
volume: 15.36 Å³/atom
r²SCAN+rVV10 gap: 7.050 eV
r²SCAN+rVV10 direct gap: 7.088 eV
gap in the hybrid: 12.592 eV
mean inverse hole mass: 0.11 per electron mass
mean inverse electron mass: 1.46 per electron mass

The mean density of states of polymorph F3-1 at 300 K, per eV and atom, every 0.2 eV from -8 eV, with each ordering's valence top or Fermi level at 0:
0.00 0.00 0.00 0.00 0.00 0.00 0.08 0.31 0.44 0.36 0.01 0.00 0.00 0.00 0.00 0.00 0.00 0.00 0.01 0.23 0.57 0.94 0.99 0.79 0.08 0.00 0.09 0.53 0.62 0.97 0.93 1.00 1.29 1.51 1.56 1.61 1.86 1.75 1.21 1.31 0.54 0.02 0.00 0.00 0.00 0.00 0.00 0.00 0.00 0.00 0.00 0.00 0.00 0.00 0.00 0.00 0.00 0.00 0.00 0.00 0.00 0.00 0.00 0.00 0.00 0.00 0.00 0.00 0.00 0.00 0.00 0.00 0.00 0.00 0.00 0.00 0.01 0.04 0.07 0.08 0.10 0.29 0.48 0.13 0.00 0.00 0.00 0.00 0.00 0.02 0.46 0.56 0.34 0.49 0.73 0.61 0.48 0.42 0.52 0.62 0.34 0.22 0.41 0.49 0.58 0.52 0.53 0.50

The mean density of states of polymorph F3-1 at 900 K, per eV and atom, every 0.2 eV from -8 eV, with each ordering's valence top or Fermi level at 0:
0.00 0.00 0.00 0.00 0.00 0.00 0.08 0.31 0.44 0.36 0.01 0.00 0.00 0.00 0.00 0.00 0.00 0.00 0.01 0.23 0.57 0.94 0.99 0.79 0.08 0.00 0.09 0.53 0.62 0.97 0.93 1.00 1.29 1.51 1.56 1.61 1.86 1.75 1.21 1.31 0.54 0.02 0.00 0.00 0.00 0.00 0.00 0.00 0.00 0.00 0.00 0.00 0.00 0.00 0.00 0.00 0.00 0.00 0.00 0.00 0.00 0.00 0.00 0.00 0.00 0.00 0.00 0.00 0.00 0.00 0.00 0.00 0.00 0.00 0.00 0.00 0.01 0.04 0.07 0.08 0.10 0.29 0.48 0.13 0.00 0.00 0.00 0.00 0.00 0.02 0.46 0.56 0.34 0.49 0.73 0.61 0.48 0.42 0.52 0.62 0.34 0.22 0.41 0.49 0.58 0.52 0.53 0.50

The mean density of states of polymorph F2 at 300 K, per eV and atom, every 0.2 eV from -8 eV, with each ordering's valence top or Fermi level at 0:
0.00 0.00 0.00 0.00 0.00 0.00 0.04 0.32 0.58 0.26 0.00 0.00 0.00 0.00 0.00 0.00 0.00 0.00 0.00 0.08 0.77 1.05 1.09 0.58 0.02 0.00 0.08 0.57 0.75 0.98 0.82 1.10 1.30 1.43 1.52 1.71 1.83 1.46 1.49 1.21 0.54 0.02 0.00 0.00 0.00 0.00 0.00 0.00 0.00 0.00 0.00 0.00 0.00 0.00 0.00 0.00 0.00 0.00 0.00 0.00 0.00 0.00 0.00 0.00 0.00 0.00 0.00 0.00 0.00 0.00 0.00 0.00 0.00 0.00 0.00 0.01 0.02 0.05 0.07 0.07 0.13 0.29 0.41 0.14 0.01 0.00 0.00 0.00 0.11 0.98 0.62 0.15 0.17 0.26 0.48 0.57 0.62 0.64 0.47 0.43 0.36 0.48 0.43 0.42 0.36 0.42 0.44 0.44

The mean density of states of polymorph F2 at 900 K, per eV and atom, every 0.2 eV from -8 eV, with each ordering's valence top or Fermi level at 0:
0.00 0.00 0.00 0.00 0.00 0.00 0.04 0.32 0.58 0.26 0.00 0.00 0.00 0.00 0.00 0.00 0.00 0.00 0.00 0.08 0.77 1.05 1.09 0.58 0.02 0.00 0.08 0.57 0.75 0.98 0.82 1.10 1.30 1.43 1.52 1.71 1.83 1.46 1.49 1.21 0.54 0.02 0.00 0.00 0.00 0.00 0.00 0.00 0.00 0.00 0.00 0.00 0.00 0.00 0.00 0.00 0.00 0.00 0.00 0.00 0.00 0.00 0.00 0.00 0.00 0.00 0.00 0.00 0.00 0.00 0.00 0.00 0.00 0.00 0.00 0.01 0.02 0.05 0.07 0.07 0.13 0.29 0.41 0.14 0.01 0.00 0.00 0.00 0.11 0.98 0.62 0.15 0.17 0.26 0.48 0.57 0.62 0.64 0.47 0.43 0.36 0.48 0.43 0.42 0.36 0.42 0.44 0.44

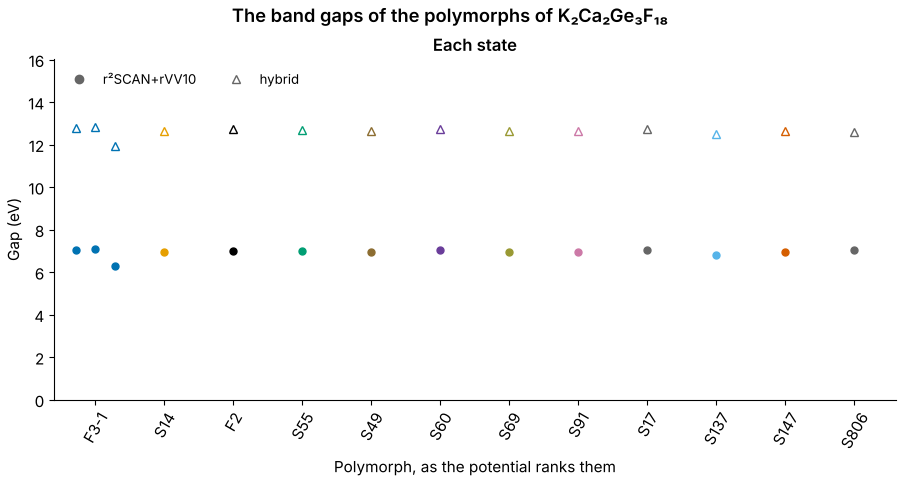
The gaps of each polymorph's states that have DFT, with the hybrid's as triangles; in r²SCAN+rVV10 F3-1 has 6.29 to 7.07 eV, counting the cell that began quasirandom.

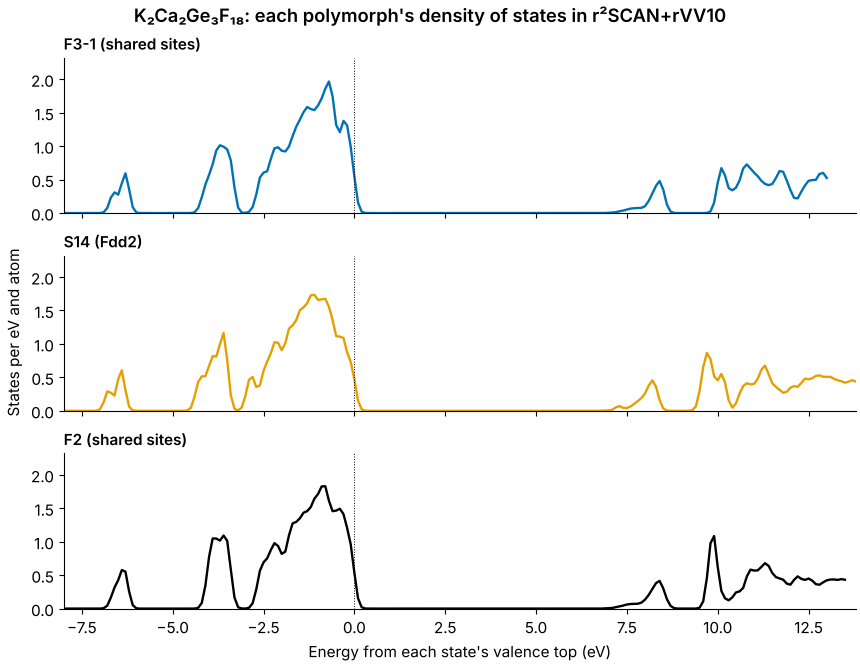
The density of states of F3-1, S14 and F2, the lowest 3 polymorphs in the potential at 300 K that have DFT. Each state's valence top is put at 0, and each is smeared by 0.1 eV.
